# Inelastic neutron scattering: TaVCu18As3PO24, polymorph F2

The nominal charges in TaVCu18As3PO24 are Ta +5, V +5, Cu +1, As +5, P +5 and O -2.

The phonons here are calculated in the learned interatomic potential that was used for the structure search.

A neutron that creates a phonon loses that phonon's energy, so the scattering at each momentum transfer Q maps the spectrum. For one mode of angular frequency ω and eigenvector e, the strength is |Σ b·exp(−Q·U·Q/2)·(Q·e)/√m|²·(n + 1)·ħ/(2ω). Σ runs over the primitive cell's N atoms, b is the natural element's coherent scattering length in pymatgen's table, U the atom's mean square displacement, m its mass and n the mode's occupation. The dynamical matrix is taken at Q with the atoms' positions in its phases, so e already holds the phase factor through which the atoms interfere. S(Q, E) is the sum of the strengths in an energy bin, averaged over the directions of Q, and divided by N and by the bin's width. Modes under 0.1 THz are left out.

Polymorph F2 is an ensemble of orderings. This covers ordering F2-12 (C2, 48 atoms) and ordering F2-3 (C2, 48 atoms), which stand for 91% and 7% of its weight at 300 K, each for itself and for any uncalculated orderings that are assigned to it.

## Ordering F2-12

The phonons are the learned potential's, from a supercell of 3408 atoms. In each of 40 shells of Q, 0.25 1/Å thick, 100 vectors were drawn at random. The table gives S(Q, E) in thousandths of fm² per meV and atom, averaged over ranges of Q in 1/Å. Empty rows are skipped. Below the optical modes the scattering comes from few of the vectors, and is the least sure. Warming fills the low modes, but its thermal factor also weakens every one-phonon line, so the warm spectrum can lie under the cold one at high energies.

| Energy (meV) | 20 K, Q 0 to 2 | 20 K, Q 2 to 4 | 20 K, Q 4 to 6 | 20 K, Q 6 to 8 | 20 K, Q 8 to 10 | 300 K, Q 2 to 10 |
| --- | --- | --- | --- | --- | --- | --- |
| 0.0 to 2.6 | 0.2 | 3.5 | 26.9 | 43.8 | 91.3 | 240.0 |
| 2.6 to 5.2 | 0.6 | 27.1 | 46.5 | 106.0 | 129.1 | 291.9 |
| 5.2 to 7.8 | 2.8 | 51.1 | 117.3 | 217.4 | 316.9 | 422.8 |
| 7.8 to 10.4 | 7.6 | 69.6 | 180.0 | 317.9 | 471.0 | 454.3 |
| 10.4 to 13.0 | 7.4 | 55.5 | 145.7 | 269.6 | 395.7 | 328.4 |
| 13.0 to 15.6 | 6.3 | 44.8 | 113.6 | 215.9 | 308.4 | 232.2 |
| 15.6 to 18.2 | 3.9 | 29.8 | 76.7 | 157.7 | 204.3 | 145.0 |
| 18.2 to 20.8 | 2.4 | 23.0 | 59.5 | 114.8 | 148.6 | 98.6 |
| 20.8 to 23.4 | 1.4 | 13.1 | 35.5 | 63.3 | 90.6 | 53.3 |
| 23.4 to 26.0 | 0.9 | 7.4 | 21.2 | 37.5 | 49.3 | 28.9 |
| 26.0 to 28.6 | 1.2 | 9.1 | 24.0 | 42.5 | 63.3 | 32.5 |
| 28.6 to 31.1 | 1.7 | 12.4 | 31.1 | 54.0 | 80.8 | 39.3 |
| 31.1 to 33.7 | 1.6 | 12.0 | 31.7 | 53.4 | 77.1 | 37.4 |
| 33.7 to 36.3 | 1.1 | 9.2 | 23.2 | 39.3 | 60.3 | 27.6 |
| 36.3 to 38.9 | 0.8 | 5.3 | 14.7 | 24.2 | 37.3 | 16.6 |
| 38.9 to 41.5 | 1.3 | 8.7 | 23.3 | 38.2 | 58.3 | 25.5 |
| 41.5 to 44.1 | 0.9 | 5.4 | 14.9 | 24.7 | 39.1 | 16.2 |
| 44.1 to 46.7 | 0.4 | 2.4 | 6.8 | 10.6 | 17.3 | 7.2 |
| 49.3 to 51.9 | 0.2 | 1.5 | 4.7 | 7.2 | 11.6 | 4.7 |
| 51.9 to 54.5 | 0.9 | 5.5 | 16.2 | 27.0 | 42.0 | 16.8 |
| 54.5 to 57.1 | 0.8 | 4.7 | 13.2 | 22.2 | 35.2 | 13.6 |
| 57.1 to 59.7 | 1.4 | 7.7 | 20.4 | 33.9 | 54.5 | 20.8 |
| 59.7 to 62.3 | 1.1 | 6.0 | 16.3 | 27.6 | 45.9 | 17.1 |
| 62.3 to 64.9 | 1.6 | 7.4 | 20.2 | 31.8 | 54.8 | 20.3 |
| 64.9 to 67.5 | 0.4 | 1.6 | 4.2 | 6.8 | 11.6 | 4.3 |
| 70.1 to 72.7 | 0.2 | 1.2 | 3.7 | 5.9 | 9.8 | 3.7 |
| 72.7 to 75.3 | 0.4 | 1.9 | 6.7 | 10.4 | 18.2 | 6.6 |
| 88.2 to 90.8 | 0.3 | 2.2 | 5.4 | 10.0 | 15.8 | 5.6 |
| 90.8 to 93.4 | 0.4 | 2.2 | 5.5 | 9.3 | 14.5 | 5.3 |
| 93.4 to 96.0 | 0.1 | 0.9 | 2.4 | 4.6 | 6.6 | 2.5 |
| 96.0 to 98.6 | 0.4 | 2.6 | 6.2 | 11.6 | 17.0 | 6.4 |
| 98.6 to 101.2 | 0.6 | 3.5 | 8.0 | 15.3 | 23.3 | 8.9 |
| 101.2 to 103.8 | 1.1 | 5.7 | 14.0 | 25.8 | 37.4 | 14.0 |
| 103.8 to 106.4 | 0.4 | 2.8 | 6.2 | 12.5 | 16.7 | 6.4 |
| 106.4 to 109.0 | 0.0 | 0.0 | 0.0 | 0.0 | 0.0 | 0.0 |
| 116.8 to 119.4 | 0.3 | 0.8 | 2.1 | 4.5 | 6.3 | 2.4 |
| 122.0 to 124.6 | 0.1 | 0.9 | 1.4 | 3.8 | 4.1 | 1.9 |
| 124.6 to 127.2 | 0.1 | 0.9 | 1.4 | 3.5 | 3.9 | 1.7 |
| 129.8 to 132.4 | 0.1 | 0.8 | 1.2 | 3.3 | 3.4 | 1.5 |

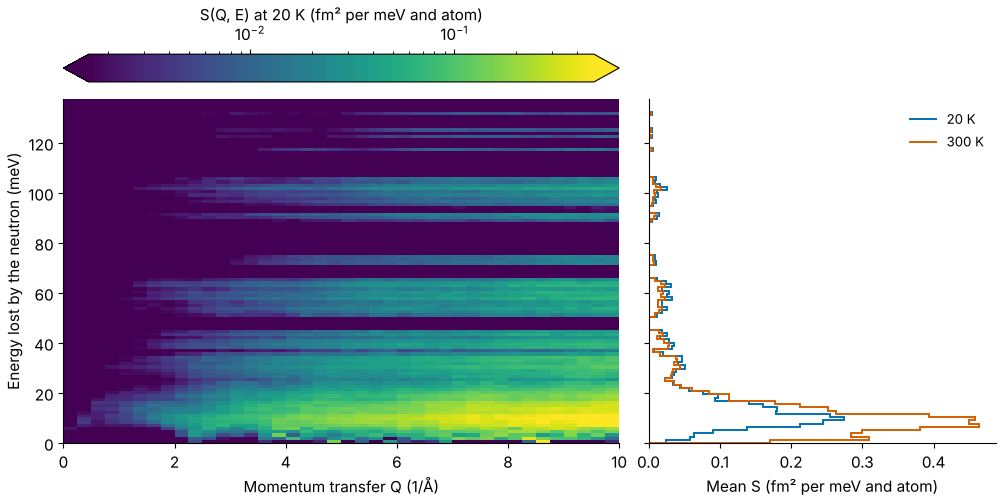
The coherent one-phonon scattering by a powder of ordering F2-12 at 20 K (left, on a logarithmic scale), and its mean over Q from 2 to 10 1/Å at two temperatures (right). The speckle comes from sampling 100 vectors in each shell of Q.

These are the peaks of the mean spectrum at 20 K. A peak is a bin, 1.30 meV wide, that stands over three combined standard errors above the dip between it and any higher one. The search starts after the first bin that lies wholly above 0.1 THz, and at most the ten highest are listed.

| Energy (meV) | THz | S (fm² per meV and atom) | Standard error of S over ten batches of directions |
| --- | --- | --- | --- |
| 9.7 | 2.35 | 0.2739 | ±0.0043 |
| 30.5 | 7.37 | 0.0512 | ±0.0009 |
| 34.4 | 8.32 | 0.0464 | ±0.0005 |
| 39.6 | 9.57 | 0.0360 | ±0.0005 |
| 43.5 | 10.51 | 0.0263 | ±0.0004 |
| 53.9 | 13.02 | 0.0264 | ±0.0008 |
| 57.7 | 13.96 | 0.0329 | ±0.0006 |
| 60.3 | 14.59 | 0.0292 | ±0.0005 |
| 62.9 | 15.22 | 0.0319 | ±0.0004 |
| 101.9 | 24.63 | 0.0257 | ±0.0001 |

## Ordering F2-3

The phonons are the learned potential's, from a supercell of 3408 atoms. In each of 40 shells of Q, 0.25 1/Å thick, 100 vectors were drawn at random. The table gives S(Q, E) in thousandths of fm² per meV and atom, averaged over ranges of Q in 1/Å. Empty rows are skipped. Below the optical modes the scattering comes from few of the vectors, and is the least sure. Warming fills the low modes, but its thermal factor also weakens every one-phonon line, so the warm spectrum can lie under the cold one at high energies.

| Energy (meV) | 20 K, Q 0 to 2 | 20 K, Q 2 to 4 | 20 K, Q 4 to 6 | 20 K, Q 6 to 8 | 20 K, Q 8 to 10 | 300 K, Q 2 to 10 |
| --- | --- | --- | --- | --- | --- | --- |
| 0.0 to 2.6 | 0.2 | 38.4 | 17.1 | 41.4 | 101.6 | 324.8 |
| 2.6 to 5.2 | 0.5 | 20.7 | 53.9 | 95.8 | 137.8 | 282.4 |
| 5.2 to 7.8 | 2.8 | 37.3 | 113.4 | 207.1 | 342.9 | 410.2 |
| 7.8 to 10.4 | 7.1 | 65.4 | 173.8 | 320.7 | 444.1 | 438.5 |
| 10.4 to 13.0 | 7.7 | 57.6 | 157.1 | 285.7 | 420.5 | 345.6 |
| 13.0 to 15.6 | 5.7 | 43.1 | 109.5 | 203.8 | 296.4 | 222.5 |
| 15.6 to 18.2 | 3.9 | 30.3 | 76.6 | 143.3 | 204.9 | 140.6 |
| 18.2 to 20.8 | 2.5 | 23.9 | 57.0 | 118.2 | 156.7 | 100.5 |
| 20.8 to 23.4 | 1.5 | 13.5 | 32.7 | 68.9 | 86.5 | 53.0 |
| 23.4 to 26.0 | 1.1 | 8.6 | 20.4 | 39.4 | 55.1 | 30.4 |
| 26.0 to 28.6 | 1.5 | 11.1 | 27.8 | 51.4 | 71.8 | 38.1 |
| 28.6 to 31.2 | 1.6 | 11.6 | 31.0 | 51.2 | 77.3 | 38.3 |
| 31.2 to 33.8 | 1.6 | 12.3 | 31.5 | 54.5 | 77.2 | 37.7 |
| 33.8 to 36.5 | 0.8 | 6.1 | 16.2 | 29.8 | 40.8 | 19.4 |
| 36.5 to 39.1 | 1.0 | 8.1 | 21.5 | 34.5 | 52.2 | 23.8 |
| 39.1 to 41.7 | 1.2 | 7.5 | 21.6 | 35.2 | 52.0 | 23.1 |
| 41.7 to 44.3 | 1.0 | 5.7 | 17.5 | 26.7 | 43.6 | 18.0 |
| 44.3 to 46.9 | 0.3 | 1.5 | 4.1 | 6.8 | 10.8 | 4.3 |
| 49.5 to 52.1 | 0.3 | 1.9 | 5.8 | 9.5 | 15.5 | 6.1 |
| 52.1 to 54.7 | 0.9 | 5.1 | 14.3 | 24.2 | 38.0 | 15.0 |
| 54.7 to 57.3 | 1.1 | 6.0 | 16.4 | 28.8 | 44.9 | 17.3 |
| 57.3 to 59.9 | 1.1 | 6.4 | 15.6 | 29.1 | 41.6 | 16.7 |
| 59.9 to 62.5 | 1.3 | 7.1 | 18.6 | 29.7 | 48.7 | 18.6 |
| 62.5 to 65.1 | 1.3 | 6.2 | 17.2 | 26.0 | 46.7 | 17.0 |
| 65.1 to 67.7 | 0.5 | 2.2 | 6.2 | 8.8 | 16.9 | 6.0 |
| 70.3 to 72.9 | 0.4 | 2.2 | 7.2 | 11.0 | 19.0 | 6.9 |
| 72.9 to 75.5 | 0.2 | 0.9 | 2.8 | 4.5 | 8.1 | 2.8 |
| 75.5 to 78.1 | 0.0 | 0.1 | 0.3 | 0.5 | 0.6 | 0.3 |
| 88.5 to 91.1 | 0.6 | 3.7 | 9.4 | 16.3 | 25.5 | 9.4 |
| 91.1 to 93.7 | 0.2 | 1.3 | 3.8 | 6.5 | 9.2 | 3.5 |
| 93.7 to 96.3 | 0.0 | 0.1 | 0.3 | 0.6 | 0.7 | 0.3 |
| 96.3 to 98.9 | 0.5 | 2.9 | 7.0 | 12.7 | 19.1 | 7.2 |
| 98.9 to 101.5 | 0.8 | 4.4 | 10.2 | 18.9 | 28.4 | 10.5 |
| 101.5 to 104.2 | 1.0 | 5.7 | 13.5 | 25.5 | 36.6 | 13.9 |
| 104.2 to 106.8 | 0.2 | 1.6 | 3.8 | 7.4 | 10.6 | 3.9 |
| 106.8 to 109.4 | 0.0 | 0.1 | 0.1 | 0.2 | 0.5 | 0.1 |
| 114.6 to 117.2 | 0.3 | 0.8 | 2.2 | 4.3 | 6.3 | 2.3 |
| 122.4 to 125.0 | 0.2 | 1.7 | 2.4 | 6.4 | 7.3 | 3.1 |
| 125.0 to 127.6 | 0.0 | 0.1 | 0.2 | 0.6 | 0.6 | 0.3 |
| 127.6 to 130.2 | 0.1 | 0.8 | 1.2 | 3.4 | 3.5 | 1.5 |
| 130.2 to 132.8 | 0.0 | 0.0 | 0.0 | 0.0 | 0.0 | 0.0 |

These are the peaks of the mean spectrum at 20 K. A peak is a bin, 1.30 meV wide, that stands over three combined standard errors above the dip between it and any higher one. The search starts after the first bin that lies wholly above 0.1 THz, and at most the ten highest are listed.

| Energy (meV) | THz | S (fm² per meV and atom) | Standard error of S over ten batches of directions |
| --- | --- | --- | --- |
| 9.8 | 2.36 | 0.2574 | ±0.0025 |
| 30.6 | 7.40 | 0.0459 | ±0.0006 |
| 33.2 | 8.03 | 0.0510 | ±0.0008 |
| 37.1 | 8.97 | 0.0317 | ±0.0005 |
| 41.0 | 9.92 | 0.0308 | ±0.0004 |
| 43.6 | 10.55 | 0.0253 | ±0.0004 |
| 55.3 | 13.38 | 0.0266 | ±0.0005 |
| 60.5 | 14.64 | 0.0298 | ±0.0005 |
| 63.1 | 15.27 | 0.0286 | ±0.0005 |
| 100.9 | 24.40 | 0.0223 | ±0.0002 |

## Limits

As a test, six supercells were drawn from the harmonic phonons' own distribution of displacements, with zero-point motion. This is the rms force that the harmonic constants miss in them, as a share of the whole, at the first of 100, 300 and 600 K where it passes 40%. The test's supercell is smaller than the phonons', and has harmonic constants of its own. A large share need not shift an element's mean frequency much.

| T (K) | All atoms of ordering F2-12 | O | P | V | Cu | As | Ta |
| --- | --- | --- | --- | --- | --- | --- | --- |
| 600 | 39% | 39% | 24% | 27% | 53% | 26% | 30% |

| T (K) | All atoms of ordering F2-3 | O | P | V | Cu | As | Ta |
| --- | --- | --- | --- | --- | --- | --- | --- |
| 600 | 38% | 39% | 26% | 26% | 50% | 26% | 34% |

The bars cover the sampling alone. Incoherent scattering, absorption, scattering by several phonons and the modes' widths are left out, as is which Q and E an instrument can reach. For Cu in ordering F2-12 53% of the rms force isn't harmonic at 600 K, so that element's motion is rough from there. For Cu in ordering F2-3 50% of the rms force isn't harmonic at 600 K, so that element's motion is rough from there. No separate long-range electric term is added to the phonons, so the splitting of longitudinal from transverse optical modes is missing at Γ and rough near it.
